# Inelastic neutron scattering: Be3V3Cu2IO12, polymorph S2

The nominal charges in Be3V3Cu2IO12 are Be +2, V +5, Cu +2, I -1 and O -2.

The phonons here are calculated in the learned interatomic potential that was used for the structure search.

A neutron that creates a phonon loses that phonon's energy, so the scattering at each momentum transfer Q maps the spectrum. For one mode of angular frequency ω and eigenvector e, the strength is |Σ b·exp(−Q·U·Q/2)·(Q·e)/√m|²·(n + 1)·ħ/(2ω). Σ runs over the primitive cell's N atoms, b is the natural element's coherent scattering length in pymatgen's table, U the atom's mean square displacement, m its mass and n the mode's occupation. The dynamical matrix is taken at Q with the atoms' positions in its phases, so e already holds the phase factor through which the atoms interfere. S(Q, E) is the sum of the strengths in an energy bin, averaged over the directions of Q, and divided by N and by the bin's width. Modes under 0.1 THz are left out.

## Polymorph S2

The phonons are the learned potential's, from a supercell of 2772 atoms. In each of 40 shells of Q, 0.25 1/Å thick, 100 vectors were drawn at random. The table gives S(Q, E) in thousandths of fm² per meV and atom, averaged over ranges of Q in 1/Å. Empty rows are skipped. Below the optical modes the scattering comes from few of the vectors, and is the least sure. Warming fills the low modes, but its thermal factor also weakens every one-phonon line, so the warm spectrum can lie under the cold one at high energies.

| Energy (meV) | 20 K, Q 0 to 2 | 20 K, Q 2 to 4 | 20 K, Q 4 to 6 | 20 K, Q 6 to 8 | 20 K, Q 8 to 10 | 300 K, Q 2 to 10 |
| --- | --- | --- | --- | --- | --- | --- |
| 0.0 to 2.6 | 0.5 | 4.1 | 7.0 | 19.6 | 38.3 | 104.2 |
| 2.6 to 5.2 | 2.6 | 20.1 | 56.5 | 81.2 | 143.8 | 272.4 |
| 5.2 to 7.8 | 2.8 | 23.8 | 67.3 | 109.0 | 168.2 | 235.1 |
| 7.8 to 10.4 | 3.8 | 31.5 | 90.5 | 146.3 | 226.4 | 242.7 |
| 10.4 to 13.0 | 3.3 | 28.7 | 82.1 | 140.3 | 207.2 | 188.9 |
| 13.0 to 15.6 | 2.6 | 23.4 | 67.9 | 109.4 | 166.6 | 132.1 |
| 15.6 to 18.3 | 2.6 | 20.7 | 59.7 | 101.2 | 143.9 | 104.6 |
| 18.3 to 20.9 | 2.1 | 17.4 | 52.0 | 86.8 | 125.7 | 82.4 |
| 20.9 to 23.5 | 1.9 | 16.2 | 46.6 | 73.4 | 111.6 | 66.6 |
| 23.5 to 26.1 | 1.8 | 16.9 | 45.6 | 75.4 | 113.6 | 63.2 |
| 26.1 to 28.7 | 1.5 | 13.0 | 36.0 | 57.1 | 87.8 | 46.0 |
| 28.7 to 31.3 | 1.3 | 9.5 | 28.4 | 46.5 | 69.9 | 34.9 |
| 31.3 to 33.9 | 1.5 | 11.3 | 32.4 | 51.1 | 82.5 | 38.5 |
| 33.9 to 36.5 | 1.3 | 8.6 | 23.7 | 38.7 | 59.1 | 27.3 |
| 36.5 to 39.1 | 1.5 | 8.3 | 24.2 | 38.0 | 64.6 | 27.2 |
| 39.1 to 41.7 | 1.7 | 9.5 | 28.7 | 45.2 | 74.4 | 31.4 |
| 41.7 to 44.3 | 2.2 | 11.3 | 32.0 | 51.2 | 84.4 | 34.7 |
| 44.3 to 46.9 | 1.5 | 7.8 | 23.8 | 37.6 | 59.5 | 24.6 |
| 46.9 to 49.6 | 1.6 | 7.7 | 23.7 | 37.6 | 60.3 | 24.5 |
| 49.6 to 52.2 | 1.3 | 6.5 | 20.6 | 33.2 | 54.1 | 21.4 |
| 52.2 to 54.8 | 0.4 | 1.8 | 5.6 | 9.3 | 14.4 | 5.9 |
| 54.8 to 57.4 | 0.4 | 1.9 | 6.3 | 9.3 | 16.5 | 6.7 |
| 57.4 to 60.0 | 0.8 | 3.4 | 10.9 | 16.8 | 28.9 | 11.3 |
| 60.0 to 62.6 | 0.8 | 3.7 | 11.1 | 18.3 | 29.9 | 12.0 |
| 62.6 to 65.2 | 0.8 | 3.9 | 10.7 | 17.6 | 27.2 | 11.4 |
| 65.2 to 67.8 | 0.5 | 2.0 | 5.5 | 9.9 | 15.0 | 6.2 |
| 67.8 to 70.4 | 0.4 | 1.9 | 5.5 | 8.5 | 14.2 | 5.6 |
| 73.0 to 75.6 | 1.4 | 8.9 | 21.6 | 40.5 | 56.7 | 25.1 |
| 75.6 to 78.2 | 2.2 | 16.3 | 36.6 | 68.2 | 94.3 | 42.1 |
| 78.2 to 80.8 | 0.8 | 5.6 | 13.0 | 25.1 | 33.5 | 15.2 |
| 80.8 to 83.5 | 1.3 | 10.7 | 23.0 | 45.0 | 59.8 | 26.9 |
| 83.5 to 86.1 | 1.3 | 9.7 | 20.5 | 41.2 | 54.1 | 24.4 |
| 86.1 to 88.7 | 1.1 | 8.1 | 18.5 | 37.7 | 48.3 | 22.1 |
| 88.7 to 91.3 | 0.7 | 5.7 | 12.9 | 24.7 | 34.1 | 14.9 |
| 91.3 to 93.9 | 0.8 | 6.4 | 15.2 | 26.9 | 39.2 | 16.7 |
| 93.9 to 96.5 | 0.3 | 2.5 | 6.3 | 12.7 | 17.2 | 7.3 |
| 96.5 to 99.1 | 0.2 | 2.0 | 5.1 | 9.2 | 13.4 | 5.5 |
| 99.1 to 101.7 | 0.1 | 1.4 | 3.1 | 5.9 | 7.9 | 3.4 |
| 101.7 to 104.3 | 0.3 | 2.2 | 6.2 | 10.9 | 16.8 | 6.6 |
| 104.3 to 106.9 | 0.2 | 2.1 | 5.4 | 9.2 | 13.5 | 5.5 |
| 106.9 to 109.5 | 0.2 | 1.5 | 3.9 | 6.9 | 10.3 | 4.0 |
| 109.5 to 112.1 | 0.1 | 0.8 | 2.1 | 3.4 | 5.5 | 2.1 |
| 112.1 to 114.8 | 0.1 | 1.5 | 3.8 | 7.3 | 9.7 | 3.8 |
| 114.8 to 117.4 | 0.3 | 1.5 | 3.2 | 6.5 | 9.1 | 3.5 |
| 117.4 to 120.0 | 0.4 | 2.6 | 4.8 | 10.8 | 14.0 | 5.6 |
| 120.0 to 122.6 | 0.7 | 3.6 | 6.5 | 15.0 | 18.6 | 7.7 |
| 122.6 to 125.2 | 0.4 | 1.9 | 4.2 | 9.1 | 11.8 | 4.5 |
| 125.2 to 127.8 | 0.3 | 1.7 | 3.0 | 7.4 | 9.1 | 3.6 |
| 127.8 to 130.4 | 0.4 | 1.8 | 3.6 | 7.7 | 9.9 | 3.9 |
| 130.4 to 133.0 | 0.0 | 0.0 | 0.0 | 0.0 | 0.0 | 0.0 |

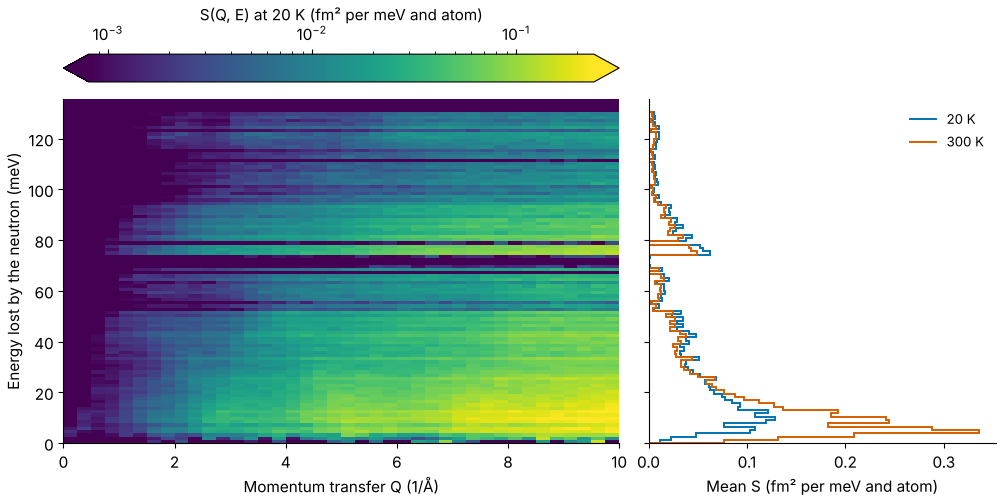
The coherent one-phonon scattering by a powder of S2 at 20 K (left, on a logarithmic scale), and its mean over Q from 2 to 10 1/Å at two temperatures (right). The speckle comes from sampling 100 vectors in each shell of Q.

These are the peaks of the mean spectrum at 20 K. A peak is a bin, 1.30 meV wide, that stands over three combined standard errors above the dip between it and any higher one. The search starts after the first bin that lies wholly above 0.1 THz, and at most the ten highest are listed.

| Energy (meV) | THz | S (fm² per meV and atom) | Standard error of S over ten batches of directions |
| --- | --- | --- | --- |
| 5.9 | 1.42 | 0.1077 | ±0.0020 |
| 9.8 | 2.36 | 0.1285 | ±0.0019 |
| 12.4 | 3.00 | 0.1214 | ±0.0020 |
| 25.4 | 6.15 | 0.0685 | ±0.0014 |
| 33.3 | 8.04 | 0.0509 | ±0.0008 |
| 37.2 | 8.99 | 0.0360 | ±0.0007 |
| 39.8 | 9.62 | 0.0408 | ±0.0006 |
| 42.4 | 10.25 | 0.0484 | ±0.0006 |
| 75.0 | 18.13 | 0.0626 | ±0.0007 |
| 81.5 | 19.71 | 0.0442 | ±0.0003 |

## Limits

As a test, six supercells were drawn from the harmonic phonons' own distribution of displacements, with zero-point motion. This is the rms force that the harmonic constants miss in them, as a share of the whole, at the first of 100, 300 and 600 K where it passes 40%. The test's supercell is smaller than the phonons', and has harmonic constants of its own. A large share need not shift an element's mean frequency much.

| T (K) | All atoms of S2 | Be | O | V | Cu | I |
| --- | --- | --- | --- | --- | --- | --- |
| 600 | 33% | 38% | 34% | 29% | 35% | 43% |

The bars cover the sampling alone. Incoherent scattering, absorption, scattering by several phonons and the modes' widths are left out, as is which Q and E an instrument can reach. For I in S2 43% of the rms force isn't harmonic at 600 K, so that element's motion is rough from there. No separate long-range electric term is added to the phonons, so the splitting of longitudinal from transverse optical modes is missing at Γ and rough near it. The potential has no spins, and magnetic scattering is left out.
